# Inelastic neutron scattering: KH2Pb2AuO4, polymorph F3

The nominal charges in KH2Pb2AuO4 are K +1, H +1, Pb +2, Au +1 and O -2.

The phonons here are calculated in the learned interatomic potential that was used for the structure search.

A neutron that creates a phonon loses that phonon's energy, so the scattering at each momentum transfer Q maps the spectrum. For one mode of angular frequency ω and eigenvector e, the strength is |Σ b·exp(−Q·U·Q/2)·(Q·e)/√m|²·(n + 1)·ħ/(2ω). Σ runs over the primitive cell's N atoms, b is the natural element's coherent scattering length in pymatgen's table, U the atom's mean square displacement, m its mass and n the mode's occupation. The dynamical matrix is taken at Q with the atoms' positions in its phases, so e already holds the phase factor through which the atoms interfere. S(Q, E) is the sum of the strengths in an energy bin, averaged over the directions of Q, and divided by N and by the bin's width. Modes under 0.1 THz are left out.

Polymorph F3's values are those of ordering F3-1 (P2_1, 40 atoms) alone. It stands for 100% of the weight at 300 K, which is its own and that of any other orderings that weren't calculated and are assigned to it. It is periodic, so disorder among the sites isn't included.

## Polymorph F3

The phonons are the learned potential's, from a supercell of 2720 atoms. In each of 40 shells of Q, 0.25 1/Å thick, 100 vectors were drawn at random. The table gives S(Q, E) in thousandths of fm² per meV and atom, averaged over ranges of Q in 1/Å. Empty rows are skipped. Below the optical modes the scattering comes from few of the vectors, and is the least sure. Warming fills the low modes, but its thermal factor also weakens every one-phonon line, so the warm spectrum can lie under the cold one at high energies.

| Energy (meV) | 20 K, Q 0 to 2 | 20 K, Q 2 to 4 | 20 K, Q 4 to 6 | 20 K, Q 6 to 8 | 20 K, Q 8 to 10 | 300 K, Q 2 to 10 |
| --- | --- | --- | --- | --- | --- | --- |
| 0.0 to 2.6 | 2.3 | 38.6 | 87.4 | 144.4 | 223.8 | 524.3 |
| 2.6 to 5.2 | 6.7 | 85.8 | 196.3 | 341.1 | 500.1 | 760.0 |
| 5.2 to 7.8 | 4.8 | 56.8 | 133.0 | 234.7 | 337.9 | 344.8 |
| 7.8 to 10.3 | 4.7 | 43.8 | 103.1 | 184.9 | 273.4 | 204.9 |
| 10.3 to 12.9 | 2.6 | 21.7 | 53.5 | 88.2 | 136.2 | 80.5 |
| 12.9 to 15.5 | 1.9 | 17.4 | 45.8 | 69.2 | 108.7 | 54.3 |
| 15.5 to 18.1 | 1.3 | 17.9 | 43.0 | 63.7 | 92.0 | 43.5 |
| 18.1 to 20.7 | 0.9 | 11.7 | 28.7 | 40.4 | 60.5 | 21.5 |
| 20.7 to 23.3 | 1.3 | 19.3 | 48.8 | 68.8 | 97.1 | 35.4 |
| 23.3 to 25.9 | 0.6 | 9.9 | 25.0 | 31.8 | 45.5 | 17.4 |
| 25.9 to 28.5 | 1.1 | 11.9 | 29.7 | 45.1 | 64.2 | 22.1 |
| 28.5 to 31.0 | 0.6 | 6.9 | 16.4 | 20.9 | 31.0 | 11.1 |
| 31.0 to 33.6 | 0.8 | 9.8 | 22.7 | 31.7 | 42.6 | 15.7 |
| 33.6 to 36.2 | 1.2 | 13.5 | 33.1 | 46.0 | 62.9 | 23.3 |
| 36.2 to 38.8 | 1.2 | 11.1 | 26.7 | 41.6 | 59.9 | 20.6 |
| 38.8 to 41.4 | 1.2 | 10.2 | 26.7 | 41.3 | 56.6 | 19.7 |
| 41.4 to 44.0 | 1.2 | 8.2 | 22.5 | 29.4 | 41.3 | 13.5 |
| 44.0 to 46.6 | 1.2 | 9.5 | 26.2 | 41.6 | 55.5 | 18.1 |
| 46.6 to 49.2 | 1.2 | 9.3 | 26.3 | 42.4 | 58.3 | 18.1 |
| 49.2 to 51.7 | 0.8 | 4.9 | 13.5 | 22.3 | 30.7 | 9.5 |
| 51.7 to 54.3 | 0.5 | 2.9 | 8.0 | 13.7 | 19.5 | 6.0 |
| 54.3 to 56.9 | 0.5 | 2.8 | 7.4 | 12.1 | 18.0 | 5.8 |
| 56.9 to 59.5 | 1.3 | 5.5 | 14.8 | 26.3 | 37.8 | 11.7 |
| 59.5 to 62.1 | 0.0 | 0.1 | 0.1 | 0.4 | 0.5 | 0.1 |
| 64.7 to 67.3 | 0.9 | 7.9 | 22.1 | 35.9 | 46.4 | 13.1 |
| 67.3 to 69.9 | 0.6 | 4.7 | 13.7 | 22.0 | 30.2 | 7.7 |
| 69.9 to 72.4 | 0.2 | 1.7 | 5.1 | 7.9 | 10.3 | 2.6 |
| 98.3 to 100.9 | 1.5 | 7.0 | 13.6 | 16.0 | 15.0 | 6.6 |
| 100.9 to 103.5 | 1.0 | 7.2 | 13.0 | 15.1 | 14.6 | 6.4 |
| 103.5 to 106.1 | 0.1 | 0.6 | 1.2 | 1.4 | 1.5 | 0.6 |
| 106.1 to 108.7 | 1.2 | 11.0 | 20.0 | 26.4 | 24.3 | 10.1 |
| 108.7 to 111.2 | 0.5 | 2.2 | 4.8 | 6.0 | 6.9 | 2.4 |
| 111.2 to 113.8 | 2.3 | 16.0 | 30.0 | 36.8 | 37.4 | 14.7 |
| 113.8 to 116.4 | 0.2 | 1.4 | 3.1 | 3.6 | 3.5 | 1.4 |
| 116.4 to 119.0 | 0.1 | 1.3 | 2.1 | 3.0 | 2.6 | 1.1 |
| 119.0 to 121.6 | 0.2 | 0.8 | 1.8 | 1.8 | 2.2 | 0.8 |
| 121.6 to 124.2 | 1.1 | 5.9 | 12.4 | 15.6 | 13.9 | 5.9 |
| 124.2 to 126.8 | 1.4 | 7.8 | 15.3 | 20.2 | 20.5 | 7.8 |
| 126.8 to 129.4 | 2.0 | 9.9 | 19.7 | 24.9 | 23.1 | 9.5 |
| 129.4 to 131.9 | 0.6 | 2.9 | 6.1 | 8.2 | 7.2 | 2.9 |
| 131.9 to 134.5 | 0.5 | 2.1 | 4.2 | 6.0 | 4.7 | 2.1 |
| 134.5 to 137.1 | 1.6 | 11.0 | 20.4 | 27.6 | 26.5 | 9.6 |
| 137.1 to 139.7 | 0.6 | 2.4 | 5.4 | 6.1 | 6.9 | 2.3 |
| 139.7 to 142.3 | 0.7 | 3.2 | 6.4 | 9.4 | 7.4 | 3.0 |
| 142.3 to 144.9 | 1.1 | 3.9 | 8.4 | 9.5 | 9.2 | 3.6 |
| 413.9 to 416.5 | 0.0 | 0.0 | 0.1 | 0.0 | 0.1 | 0.0 |
| 416.5 to 419.1 | 0.2 | 2.2 | 4.6 | 6.9 | 7.1 | 1.9 |
| 419.1 to 421.7 | 0.2 | 1.0 | 1.9 | 3.5 | 3.9 | 0.9 |
| 429.5 to 432.0 | 0.6 | 3.7 | 8.0 | 13.6 | 14.0 | 4.0 |
| 432.0 to 434.6 | 0.1 | 0.8 | 1.6 | 3.0 | 2.9 | 0.9 |
| 434.6 to 437.2 | 1.1 | 3.7 | 9.0 | 14.5 | 14.8 | 4.4 |
| 437.2 to 439.8 | 0.1 | 0.2 | 0.8 | 1.1 | 1.1 | 0.3 |

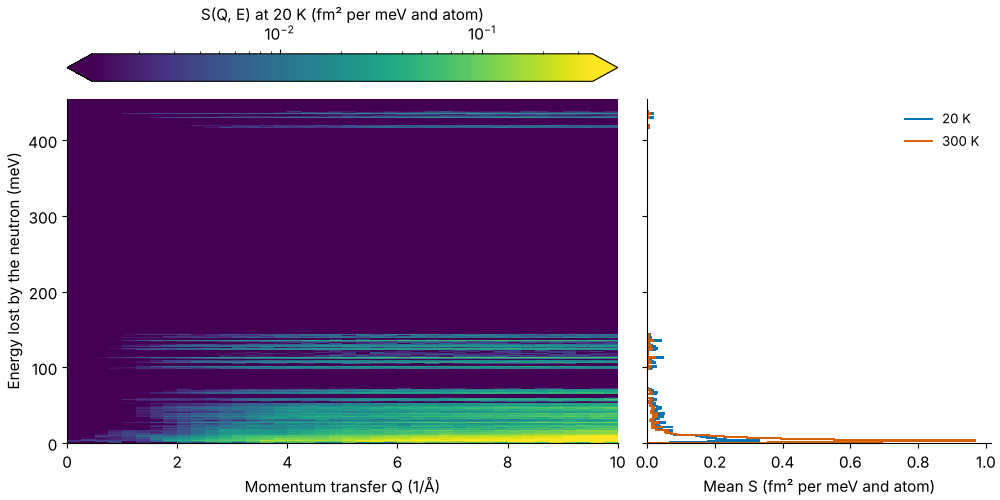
The coherent one-phonon scattering by a powder of F3 at 20 K (left, on a logarithmic scale), and its mean over Q from 2 to 10 1/Å at two temperatures (right). The speckle comes from sampling 100 vectors in each shell of Q.

These are the peaks of the mean spectrum at 20 K. A peak is a bin, 1.29 meV wide, that stands over three combined standard errors above the dip between it and any higher one. The search starts after the first bin that lies wholly above 0.1 THz, and at most the ten highest are listed.

| Energy (meV) | THz | S (fm² per meV and atom) | Standard error of S over ten batches of directions |
| --- | --- | --- | --- |
| 3.2 | 0.78 | 0.3299 | ±0.0056 |
| 16.2 | 3.91 | 0.0722 | ±0.0008 |
| 18.8 | 4.54 | 0.0445 | ±0.0011 |
| 21.3 | 5.16 | 0.0779 | ±0.0012 |
| 27.8 | 6.72 | 0.0540 | ±0.0011 |
| 35.6 | 8.60 | 0.0474 | ±0.0010 |
| 39.5 | 9.54 | 0.0486 | ±0.0012 |
| 47.2 | 11.42 | 0.0398 | ±0.0009 |
| 113.2 | 27.37 | 0.0479 | ±0.0006 |
| 135.2 | 32.69 | 0.0419 | ±0.0006 |

## Limits

As a test, six supercells were drawn from the harmonic phonons' own distribution of displacements, with zero-point motion. This is the rms force that the harmonic constants miss in them, as a share of the whole, at the first of 100, 300 and 600 K where it passes 40%. The test's supercell is smaller than the phonons', and has harmonic constants of its own. A large share need not shift an element's mean frequency much.

| T (K) | All atoms of F3 | H | O | K | Au | Pb |
| --- | --- | --- | --- | --- | --- | --- |
| 100 | 45% | 47% | 45% | 30% | 16% | 24% |

The bars cover the sampling alone. Incoherent scattering, absorption, scattering by several phonons and the modes' widths are left out, as is which Q and E an instrument can reach. In F3 45% of the rms force at 100 K isn't harmonic, so its values at that temperature and above are rough. No separate long-range electric term is added to the phonons, so the splitting of longitudinal from transverse optical modes is missing at Γ and rough near it. Ordinary hydrogen scatters mostly incoherently, so a measured spectrum would follow its own motion instead.
